# The electronic structure of TaVCu18As3PO24, state by state (part 1 of 2)

The nominal charges in TaVCu18As3PO24 are Ta +5, V +5, Cu +1, As +5, P +5 and O -2. A search with a learned interatomic potential found its low states, of which a few were chosen to stand for the rest. The states were relaxed in DFT (VASP 6.6.1, r²SCAN+rVV10, PAW, a cutoff of 600 eV, no spin-orbit coupling and no U), keeping their symmetry. They were picked by the potential's energies, as the lowest states of the close polymorphs and of some unlike ones, with samples of the orderings, so some low states are left out. The relaxations used a coarser k-mesh than the final energies and bands. A structure is given by its space group, its conventional cell in Å and degrees, and one atom of each site, with its Wyckoff position and fractional coordinates. Wave vectors and meshes refer to the primitive cell that was calculated, which isn't always the one printed. An atom's neighbours are those within 1.2 times the distance of its nearest, with each distance scaled by the two atoms' covalent radii, and any within the sum of those radii.

F1-1, one ordering of polymorph F1, has 48 atoms in the cell that was calculated.
Its relaxation, from the learned potential's structure, with the volume in Å³/atom, the pressure in GPa, the largest force in eV/Å and the energy in meV/atom above the last step's:
12.973 -0.75 0.718 +12.50
12.715 +0.02 0.720 +9.81
12.482 +0.33 0.404 +4.13
12.420 +0.10 0.141 +3.02
12.405 -0.44 0.287 +2.68
12.392 -0.15 0.238 +2.05
12.426 -0.35 0.150 +1.92
12.410 -0.43 0.253 +1.48
12.343 -0.03 0.243 +1.46
12.344 +0.03 0.210 +1.59
12.374 -0.35 0.247 +1.24
12.361 -0.06 0.141 +0.92
12.344 +0.05 0.168 +1.05
12.341 -0.26 0.238 +0.81
12.341 +0.16 0.152 +0.89
12.368 -0.21 0.137 +0.72
12.348 +0.13 0.136 +0.77
12.335 -0.01 0.165 +0.61
12.336 -0.15 0.117 +0.66
12.351 -0.04 0.137 +0.56
12.335 -0.16 0.168 +0.61
12.337 -0.17 0.167 +0.50
12.322 -0.19 0.172 +0.47
12.310 -0.02 0.107 +0.43
12.318 -0.12 0.164 +0.44
12.316 -0.13 0.078 +0.39
12.308 -0.17 0.330 +0.45
12.312 -0.21 0.087 +0.30
12.277 -0.15 0.400 +0.47
12.285 +0.17 0.102 +0.25
12.290 -0.42 0.339 +0.44
12.285 +0.02 0.133 +0.14
12.310 -0.49 0.233 +0.21
12.308 -0.17 0.080 +0.08
12.308 -0.21 0.080 +0.11
12.063 +1.20 0.119 +1.08
12.270 +0.06 0.085 +0.05
12.272 -0.16 0.034 0.00
Relaxed:
P1; a 8.005, b 8.302, c 9.398, α 90.3, β 95.5, γ 108.5
Ta 0.591 0.832 0.556
V 0.438 0.687 0.951
Cu 0.380 0.865 0.208
Cu 0.033 0.794 0.115
Cu 0.514 0.298 0.984
Cu 0.478 0.217 0.523
Cu 0.637 0.038 0.041
Cu 0.618 0.632 0.284
Cu 0.705 0.528 0.560
Cu 0.358 0.472 0.448
Cu 0.835 0.943 0.288
Cu 0.850 0.880 0.866
Cu 0.955 0.709 0.371
Cu 0.917 0.272 0.636
Cu 0.058 0.201 0.884
Cu 0.631 0.164 0.786
Cu 0.169 0.602 0.653
Cu 0.159 0.552 0.197
Cu 0.329 0.357 0.719
Cu 0.312 0.972 0.940
As 0.246 0.154 0.215
As 0.761 0.344 0.289
As 0.070 0.003 0.614
P 0.922 0.481 0.891
O 0.389 0.069 0.307
O 0.768 0.165 0.211
O 0.615 0.425 0.197
O 0.939 0.656 0.950
O 0.729 0.364 0.896
O 0.967 0.491 0.309
O 0.286 0.172 0.037
O 0.715 0.322 0.467
O 0.729 0.727 0.666
O 0.091 0.827 0.541
O 0.881 0.049 0.554
O 0.237 0.335 0.285
O 0.040 0.006 0.195
O 0.241 0.179 0.578
O 0.613 0.844 0.354
O 0.077 0.996 0.798
O 0.051 0.404 0.972
O 0.435 0.497 0.875
O 0.303 0.770 0.845
O 0.540 0.013 0.638
O 0.367 0.668 0.552
O 0.653 0.830 0.965
O 0.949 0.491 0.727
O 0.379 0.655 0.129
Ta has 4 O at 1.85–1.92 Å; V has 4 O at 1.71–1.78 Å; Cu has 2 to 4 O at 1.81–2.30 Å (uncounted ones from 2.21); As has 4 O at 1.66–1.74 Å; P has 4 O at 1.51–1.57 Å.
By those neighbours, no two Ta share an anion; no two V share an anion; the Cu polyhedra share corners with one another and form sheets; no two As share an anion; no two P share an anion. All the bonds between cations and anions together form a three-dimensional network.

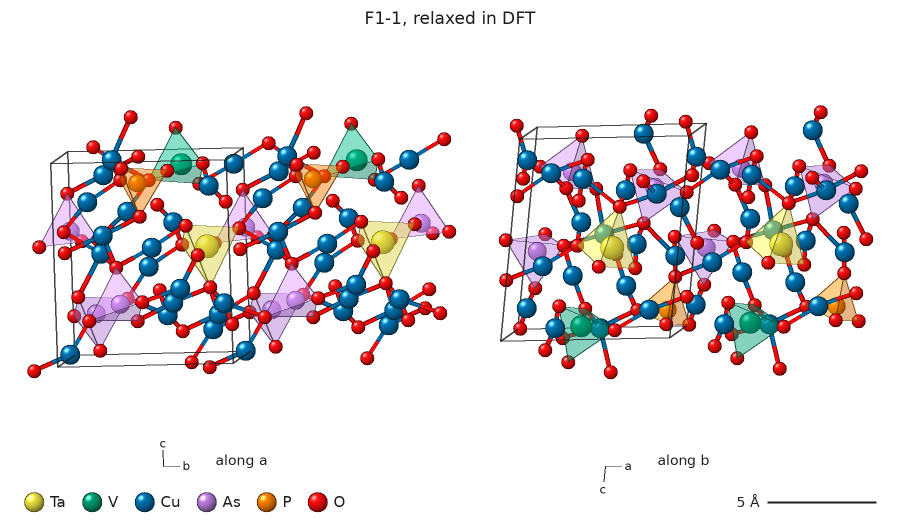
F1-1, relaxed in DFT, seen along a (left) and along b (right), with its conventional cell outlined. Polyhedra are drawn round Ta, V, As and P.

Volume 12.27 Å³/atom. Energy +4.6 meV/atom above DFT's lowest, where the learned potential had 0.0 above its own lowest of these.
On the final k-mesh, 3×3×3, the largest force is 0.035 eV/Å.
The gap is 0.89 eV, and the smallest direct one 0.98 eV.
The valence top lies at k = (-0.333, 0.333, 0.333) in the calculated cell's axes, and is 77% Cu d, 17% O p and 3% Cu s. Its inverse masses along x, y and z are 0.14, 0.24 and 0.23 per electron mass.
The conduction bottom lies at k = (0.000, 0.000, 0.000) in the calculated cell's axes, and is 54% Cu d, 14% O p, 12% O s, 10% Cu s and 4% As s. Its inverse masses along x, y and z are 0.87, 0.72 and 0.82 per electron mass.
The relaxation and the bands in r²SCAN+rVV10 took 5779 s on 16 CPU cores (AMD EPYC), not counting earlier runs of it.
In our DFT code, on that code's own k-mesh, r²SCAN without rVV10 gives a gap of 0.92 eV and the hybrid with 13.7% exact exchange 2.01 eV. That share is 1/ε∞, with ε∞ = 7.33 from r²SCAN's linear response for S39, since this one's own ε∞ wasn't calculated. Adding the shift gives 1.98 eV.
The density of states per eV and atom, smeared by 0.1 eV, against the energy in eV from the valence top. An orbital's share counts only what lies in the atoms' spheres. Energies with no states are left out. Columns: total, O p, V d, Cu d, As p, Ta d.
-8.0: 0.54 0.28 0.00 0.03 0.09 0.00
-7.8: 0.61 0.31 0.00 0.03 0.11 0.00
-7.6: 0.34 0.17 0.00 0.02 0.06 0.00
-7.4: 0.04 0.02 0.00 0.00 0.01 0.00
-7.2: 0.16 0.08 0.00 0.01 0.00 0.01
-7.0: 0.41 0.21 0.01 0.03 0.01 0.02
-6.8: 0.47 0.24 0.01 0.04 0.01 0.02
-6.6: 0.56 0.30 0.02 0.06 0.01 0.01
-6.4: 0.59 0.32 0.02 0.06 0.00 0.01
-6.2: 0.65 0.35 0.02 0.06 0.00 0.01
-6.0: 0.77 0.42 0.02 0.08 0.01 0.01
-5.8: 0.74 0.41 0.01 0.08 0.00 0.01
-5.6: 0.81 0.46 0.01 0.08 0.00 0.01
-5.4: 0.71 0.41 0.01 0.08 0.00 0.01
-5.2: 0.65 0.38 0.01 0.08 0.00 0.01
-5.0: 0.69 0.40 0.01 0.09 0.00 0.01
-4.8: 0.70 0.41 0.00 0.10 0.00 0.01
-4.6: 0.76 0.44 0.00 0.11 0.00 0.01
-4.4: 0.62 0.36 0.00 0.09 0.00 0.00
-4.2: 0.65 0.38 0.00 0.10 0.00 0.00
-4.0: 0.62 0.37 0.00 0.09 0.00 0.00
-3.8: 0.49 0.29 0.00 0.08 0.00 0.00
-3.6: 0.51 0.27 0.00 0.11 0.00 0.00
-3.4: 0.30 0.11 0.00 0.10 0.00 0.00
-3.2: 0.21 0.03 0.00 0.11 0.00 0.00
-3.0: 0.30 0.02 0.00 0.20 0.00 0.00
-2.8: 0.61 0.03 0.00 0.46 0.00 0.00
-2.6: 0.71 0.03 0.00 0.56 0.00 0.00
-2.4: 0.74 0.03 0.00 0.61 0.00 0.00
-2.2: 1.33 0.05 0.00 1.14 0.00 0.00
-2.0: 1.71 0.07 0.00 1.48 0.00 0.00
-1.8: 1.86 0.07 0.01 1.63 0.00 0.00
-1.6: 2.08 0.09 0.01 1.84 0.00 0.00
-1.4: 2.34 0.10 0.01 2.08 0.00 0.00
-1.2: 1.98 0.11 0.01 1.73 0.00 0.00
-1.0: 1.39 0.10 0.01 1.18 0.00 0.00
-0.8: 0.88 0.08 0.00 0.72 0.00 0.00
-0.6: 0.78 0.08 0.01 0.61 0.00 0.00
-0.4: 0.77 0.09 0.01 0.58 0.00 0.00
-0.2: 0.60 0.08 0.01 0.44 0.00 0.00
0.0: 0.23 0.03 0.00 0.17 0.00 0.00
0.2: 0.01 0.00 0.00 0.01 0.00 0.00
0.8: 0.01 0.00 0.00 0.00 0.00 0.00
1.0: 0.06 0.01 0.00 0.02 0.00 0.00
1.2: 0.13 0.02 0.01 0.05 0.00 0.00
1.4: 0.19 0.03 0.04 0.05 0.00 0.00
1.6: 0.28 0.04 0.08 0.06 0.00 0.00
1.8: 0.23 0.04 0.06 0.05 0.00 0.00
2.0: 0.23 0.04 0.05 0.05 0.00 0.00
2.2: 0.23 0.04 0.03 0.05 0.00 0.00
2.4: 0.21 0.03 0.03 0.04 0.00 0.01
2.6: 0.24 0.04 0.03 0.04 0.00 0.01
2.8: 0.29 0.05 0.04 0.04 0.00 0.02
3.0: 0.32 0.06 0.04 0.03 0.00 0.04
3.2: 0.36 0.07 0.07 0.03 0.00 0.05
3.4: 0.35 0.08 0.06 0.03 0.00 0.05
3.6: 0.30 0.07 0.04 0.03 0.00 0.03
3.8: 0.24 0.05 0.02 0.02 0.00 0.02
4.0: 0.14 0.03 0.01 0.01 0.00 0.01
4.2: 0.19 0.03 0.01 0.02 0.00 0.01
4.4: 0.23 0.04 0.01 0.02 0.01 0.02
4.6: 0.24 0.04 0.01 0.02 0.01 0.02
4.8: 0.26 0.04 0.00 0.02 0.01 0.03
5.0: 0.27 0.04 0.00 0.02 0.01 0.03
5.2: 0.28 0.04 0.00 0.02 0.01 0.02
5.4: 0.32 0.05 0.00 0.02 0.01 0.02
5.6: 0.31 0.05 0.00 0.02 0.02 0.02
5.8: 0.31 0.05 0.00 0.02 0.02 0.01
6.0: 0.31 0.05 0.00 0.02 0.02 0.01
6.2: 0.30 0.05 0.00 0.02 0.02 0.01
6.4: 0.34 0.06 0.00 0.02 0.03 0.01
6.6: 0.35 0.06 0.00 0.02 0.03 0.02
6.8: 0.31 0.05 0.00 0.02 0.03 0.01
7.0: 0.32 0.05 0.00 0.02 0.03 0.01
7.2: 0.34 0.06 0.00 0.02 0.03 0.01
7.4: 0.30 0.05 0.00 0.02 0.03 0.01
7.6: 0.34 0.06 0.00 0.02 0.02 0.01
7.8: 0.38 0.06 0.00 0.02 0.02 0.01
8.0: 0.30 0.05 0.00 0.02 0.02 0.01
8.2: 0.33 0.05 0.00 0.02 0.02 0.01
8.4: 0.33 0.05 0.00 0.02 0.01 0.00

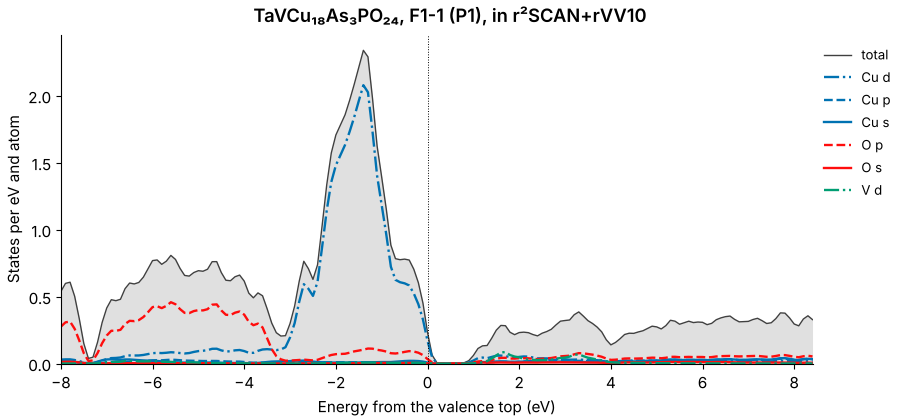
Density of states of F1-1, smeared by 0.1 eV. The gap on the k-mesh is 0.89 eV. The valence top has most weight on Cu d, and the conduction bottom on Cu d. No bands along a path were calculated for this cell of 48 atoms.

F1-11, an ordering of polymorph F1, has 48 atoms in the cell that was calculated.
Relaxed:
P1; a 8.018, b 8.300, c 9.398, α 90.5, β 95.0, γ 108.3
Ta 0.932 0.502 0.888
V 0.257 0.147 0.216
Cu 0.394 0.869 0.218
Cu 0.968 0.825 0.122
Cu 0.498 0.263 0.967
Cu 0.484 0.211 0.517
Cu 0.667 0.028 0.053
Cu 0.637 0.635 0.283
Cu 0.702 0.526 0.548
Cu 0.368 0.467 0.454
Cu 0.841 0.952 0.325
Cu 0.819 0.887 0.851
Cu 0.976 0.707 0.389
Cu 0.954 0.296 0.619
Cu 0.051 0.199 0.886
Cu 0.700 0.142 0.786
Cu 0.164 0.605 0.622
Cu 0.177 0.533 0.198
Cu 0.315 0.365 0.709
Cu 0.249 0.939 0.962
As 0.767 0.348 0.281
As 0.573 0.822 0.555
As 0.409 0.673 0.946
P 0.091 0.017 0.618
O 0.409 0.072 0.310
O 0.784 0.167 0.211
O 0.625 0.429 0.187
O 0.881 0.686 0.966
O 0.711 0.339 0.890
O 0.973 0.497 0.301
O 0.277 0.160 0.028
O 0.717 0.320 0.457
O 0.707 0.730 0.646
O 0.089 0.850 0.551
O 0.955 0.088 0.537
O 0.265 0.337 0.290
O 0.052 0.008 0.246
O 0.279 0.148 0.622
O 0.613 0.837 0.376
O 0.051 0.995 0.779
O 0.070 0.396 0.996
O 0.433 0.501 0.871
O 0.220 0.717 0.881
O 0.573 0.008 0.624
O 0.365 0.683 0.530
O 0.583 0.848 0.916
O 0.942 0.508 0.684
O 0.405 0.662 0.130
Ta has 4 O at 1.86–1.92 Å; V has 4 O at 1.70–1.80 Å; Cu has 2 to 4 O at 1.81–2.27 Å (uncounted ones from 2.24); As has 4 O at 1.66–1.74 Å; P has 4 O at 1.51–1.57 Å.
By those neighbours, no two Ta share an anion; no two V share an anion; the Cu polyhedra share corners with one another and form sheets; no two As share an anion; no two P share an anion. All the bonds between cations and anions together form a three-dimensional network.
Volume 12.31 Å³/atom. Energy +6.1 meV/atom above DFT's lowest, where the learned potential had +1.5 above its own lowest of these.
On the final k-mesh, 3×3×3, the largest force is 0.040 eV/Å.
The gap is 0.93 eV, and the smallest direct one 0.98 eV.
The valence top lies at k = (0.000, 0.000, 0.333) in the calculated cell's axes, and is 78% Cu d, 16% O p and 4% Cu s. Its inverse masses along x, y and z are 0.08, 0.32 and 0.24 per electron mass.
The conduction bottom lies at k = (0.000, 0.000, 0.000) in the calculated cell's axes, and is 55% Cu d, 14% O p, 12% O s, 9% Cu s and 4% As s. Its inverse masses along x, y and z are 0.45, 0.93 and 0.93 per electron mass.
The relaxation and the bands in r²SCAN+rVV10 took 24258 s on 16 CPU cores (AMD EPYC).
In our DFT code, on that code's own k-mesh, r²SCAN without rVV10 gives a gap of 0.94 eV and the hybrid with 13.7% exact exchange 2.05 eV. That share is 1/ε∞, with ε∞ = 7.33 from r²SCAN's linear response for S39, since this one's own ε∞ wasn't calculated. Adding the shift gives 2.03 eV.

F1-17, an ordering of polymorph F1, has 48 atoms in the cell that was calculated.
Relaxed:
P1; a 7.997, b 8.310, c 9.444, α 90.5, β 94.9, γ 108.7
Ta 0.248 0.160 0.222
V 0.099 0.020 0.610
Cu 0.369 0.861 0.222
Cu 0.027 0.803 0.118
Cu 0.500 0.271 0.962
Cu 0.517 0.219 0.518
Cu 0.659 0.029 0.070
Cu 0.581 0.604 0.298
Cu 0.731 0.540 0.545
Cu 0.294 0.489 0.454
Cu 0.820 0.927 0.314
Cu 0.836 0.887 0.861
Cu 0.002 0.688 0.382
Cu 0.962 0.295 0.612
Cu 0.059 0.205 0.870
Cu 0.699 0.130 0.787
Cu 0.155 0.629 0.645
Cu 0.145 0.548 0.188
Cu 0.338 0.363 0.718
Cu 0.277 0.961 0.951
As 0.584 0.816 0.563
As 0.916 0.486 0.889
As 0.424 0.679 0.949
P 0.741 0.349 0.279
O 0.387 0.057 0.330
O 0.756 0.187 0.217
O 0.571 0.386 0.220
O 0.901 0.667 0.955
O 0.725 0.322 0.904
O 0.906 0.501 0.250
O 0.276 0.175 0.024
O 0.742 0.338 0.446
O 0.745 0.747 0.640
O 0.108 0.834 0.534
O 0.949 0.093 0.515
O 0.210 0.349 0.299
O 0.022 0.999 0.219
O 0.308 0.173 0.605
O 0.594 0.821 0.379
O 0.057 0.993 0.792
O 0.078 0.416 0.967
O 0.448 0.505 0.877
O 0.273 0.756 0.860
O 0.581 0.004 0.624
O 0.389 0.662 0.590
O 0.627 0.835 0.958
O 0.932 0.494 0.707
O 0.384 0.657 0.127
Ta has 4 O at 1.85–1.91 Å; V has 4 O at 1.71–1.78 Å; Cu has 2 to 4 O at 1.80–2.29 Å (uncounted ones from 2.24); As has 4 O at 1.67–1.74 Å; P has 4 O at 1.50–1.57 Å.
By those neighbours, no two Ta share an anion; no two V share an anion; the Cu polyhedra share corners with one another and form sheets; no two As share an anion; no two P share an anion. All the bonds between cations and anions together form a three-dimensional network.
Volume 12.33 Å³/atom. Energy +7.8 meV/atom above DFT's lowest, where the learned potential had +2.0 above its own lowest of these.
On the final k-mesh, 3×3×3, the largest force is 0.021 eV/Å.
The gap is 1.01 eV, and the smallest direct one 1.08 eV.
The valence top lies at k = (-0.333, 0.333, 0.333) in the calculated cell's axes, and is 77% Cu d, 17% O p and 3% Cu s. Its inverse masses along x, y and z are 0.07, 0.15 and 0.18 per electron mass.
The conduction bottom lies at k = (0.000, 0.000, 0.000) in the calculated cell's axes, and is 52% Cu d, 14% O p, 13% O s, 9% Cu s and 5% As s. Its inverse masses along x, y and z are 0.93, 0.73 and 0.83 per electron mass.
The relaxation and the bands in r²SCAN+rVV10 took 19671 s on 16 CPU cores (AMD EPYC).
In our DFT code, on that code's own k-mesh, r²SCAN without rVV10 gives a gap of 1.04 eV and the hybrid with 13.7% exact exchange 2.14 eV. That share is 1/ε∞, with ε∞ = 7.33 from r²SCAN's linear response for S39, since this one's own ε∞ wasn't calculated. Adding the shift gives 2.12 eV.

F1-7, an ordering of polymorph F1, has 48 atoms in the cell that was calculated.
Relaxed:
P1; a 8.004, b 8.299, c 9.427, α 90.2, β 95.0, γ 108.8
Ta 0.925 0.506 0.888
V 0.403 0.686 0.955
Cu 0.393 0.866 0.216
Cu 0.958 0.827 0.120
Cu 0.495 0.271 0.979
Cu 0.497 0.215 0.517
Cu 0.660 0.032 0.047
Cu 0.641 0.641 0.278
Cu 0.716 0.533 0.544
Cu 0.376 0.459 0.444
Cu 0.848 0.961 0.323
Cu 0.816 0.893 0.856
Cu 0.966 0.709 0.377
Cu 0.949 0.294 0.623
Cu 0.041 0.202 0.891
Cu 0.678 0.142 0.779
Cu 0.169 0.603 0.626
Cu 0.182 0.539 0.199
Cu 0.326 0.362 0.729
Cu 0.241 0.933 0.965
As 0.773 0.349 0.278
As 0.579 0.819 0.554
As 0.093 0.011 0.619
P 0.254 0.145 0.222
O 0.388 0.071 0.299
O 0.776 0.163 0.209
O 0.636 0.435 0.183
O 0.867 0.683 0.968
O 0.698 0.341 0.883
O 0.981 0.494 0.303
O 0.278 0.154 0.058
O 0.724 0.322 0.453
O 0.729 0.740 0.642
O 0.105 0.833 0.544
O 0.940 0.088 0.533
O 0.268 0.318 0.283
O 0.063 0.023 0.232
O 0.295 0.166 0.620
O 0.617 0.841 0.375
O 0.057 0.997 0.799
O 0.054 0.395 0.001
O 0.420 0.508 0.880
O 0.204 0.715 0.884
O 0.560 0.998 0.620
O 0.378 0.661 0.540
O 0.586 0.856 0.911
O 0.943 0.509 0.686
O 0.407 0.661 0.142
Ta has 5 O at 1.86–2.35 Å; V has 4 O at 1.68–1.77 Å; Cu has 2 to 4 O at 1.80–2.24 Å (uncounted ones from 2.25); As has 4 O at 1.67–1.75 Å; P has 4 O at 1.51–1.57 Å.
By those neighbours, no two Ta share an anion; no two V share an anion; the Cu polyhedra share corners with one another and form sheets; no two As share an anion; no two P share an anion. All the bonds between cations and anions together form a three-dimensional network.
Volume 12.30 Å³/atom. Energy +4.9 meV/atom above DFT's lowest, where the learned potential had +0.7 above its own lowest of these.
On the final k-mesh, 3×3×3, the largest force is 0.030 eV/Å.
The gap is 0.94 eV, and the smallest direct one 1.01 eV.
The valence top lies at k = (0.333, -0.333, 0.333) in the calculated cell's axes, and is 76% Cu d, 16% O p and 4% Cu s. Its inverse masses along x, y and z are 0.14, 0.18 and 0.17 per electron mass.
The conduction bottom lies at k = (0.000, 0.000, 0.000) in the calculated cell's axes, and is 53% Cu d, 14% O p, 12% O s, 9% Cu s and 4% As s. Its inverse masses along x, y and z are 0.60, 0.90 and 0.78 per electron mass.
The relaxation and the bands in r²SCAN+rVV10 took 25913 s on 16 CPU cores (AMD EPYC).
In our DFT code, on that code's own k-mesh, r²SCAN without rVV10 gives a gap of 0.96 eV and the hybrid with 13.7% exact exchange 2.04 eV. That share is 1/ε∞, with ε∞ = 7.33 from r²SCAN's linear response for S39, since this one's own ε∞ wasn't calculated. Adding the shift gives 2.02 eV.

F1-SQS, a special quasirandom structure of polymorph F1, has 48 atoms in the cell that was calculated.
Relaxed:
P1; a 8.004, b 8.296, c 9.431, α 90.4, β 94.7, γ 108.8
Ta 0.258 0.170 0.218
V 0.735 0.354 0.287
Cu 0.372 0.866 0.222
Cu 0.018 0.805 0.102
Cu 0.510 0.277 0.959
Cu 0.514 0.207 0.529
Cu 0.674 0.025 0.062
Cu 0.569 0.599 0.298
Cu 0.732 0.534 0.552
Cu 0.282 0.489 0.446
Cu 0.830 0.933 0.307
Cu 0.838 0.881 0.857
Cu 0.998 0.698 0.382
Cu 0.963 0.299 0.615
Cu 0.052 0.202 0.878
Cu 0.711 0.125 0.801
Cu 0.171 0.621 0.661
Cu 0.144 0.557 0.184
Cu 0.299 0.375 0.710
Cu 0.299 0.969 0.952
As 0.588 0.818 0.561
As 0.099 0.013 0.610
As 0.434 0.677 0.953
P 0.914 0.481 0.885
O 0.386 0.060 0.331
O 0.754 0.180 0.207
O 0.534 0.381 0.218
O 0.916 0.651 0.946
O 0.728 0.346 0.883
O 0.916 0.526 0.243
O 0.282 0.178 0.017
O 0.742 0.328 0.474
O 0.741 0.740 0.643
O 0.114 0.830 0.544
O 0.948 0.087 0.521
O 0.191 0.344 0.296
O 0.031 0.001 0.208
O 0.301 0.169 0.618
O 0.607 0.825 0.379
O 0.063 0.992 0.789
O 0.052 0.412 0.965
O 0.435 0.496 0.877
O 0.300 0.769 0.860
O 0.584 0.001 0.634
O 0.387 0.667 0.576
O 0.647 0.815 0.972
O 0.946 0.498 0.723
O 0.384 0.660 0.129
Ta has 5 O at 1.86–2.34 Å; V has 4 O at 1.68–1.78 Å; Cu has 2 to 4 O at 1.80–2.25 Å (uncounted ones from 2.27); As has 4 O at 1.67–1.74 Å; P has 4 O at 1.51–1.57 Å.
By those neighbours, no two Ta share an anion; no two V share an anion; the Cu polyhedra share corners with one another and form chains; no two As share an anion; no two P share an anion. All the bonds between cations and anions together form a three-dimensional network.
Volume 12.30 Å³/atom. Energy +5.0 meV/atom above DFT's lowest, where the learned potential had +0.9 above its own lowest of these.
On the final k-mesh, 3×3×3, the largest force is 0.036 eV/Å.
The gap is 0.95 eV, and the smallest direct one 1.00 eV.
The valence top lies at k = (0.000, 0.000, 0.333) in the calculated cell's axes, and is 75% Cu d, 18% O p and 4% Cu s. Its inverse masses along x, y and z are 0.06, 0.23 and 0.25 per electron mass.
The conduction bottom lies at k = (0.000, 0.000, 0.000) in the calculated cell's axes, and is 54% Cu d, 14% O p, 12% O s, 9% Cu s and 4% As s. Its inverse masses along x, y and z are 0.53, 0.90 and 0.73 per electron mass.
The relaxation and the bands in r²SCAN+rVV10 took 24812 s on 16 CPU cores (AMD EPYC).
In our DFT code, on that code's own k-mesh, r²SCAN without rVV10 gives a gap of 0.97 eV and the hybrid with 13.7% exact exchange 2.06 eV. That share is 1/ε∞, with ε∞ = 7.33 from r²SCAN's linear response for S39, since this one's own ε∞ wasn't calculated. Adding the shift gives 2.04 eV.

F2-1, one ordering of polymorph F2, has 48 atoms in the cell that was calculated.
Its relaxation, from the learned potential's structure, with the volume in Å³/atom, the pressure in GPa, the largest force in eV/Å and the energy in meV/atom above the last step's:
12.620 -0.87 0.758 +22.23
12.437 -0.38 0.764 +19.28
12.259 -0.15 0.646 +14.99
12.068 -0.32 0.449 +10.91
11.881 +0.15 0.338 +8.92
11.721 -0.21 0.204 +7.50
11.538 +0.20 0.183 +7.04
11.481 +0.30 0.144 +6.92
11.550 +0.10 0.152 +6.44
11.614 -0.57 0.268 +7.07
11.523 -0.36 0.165 +5.35
11.453 -0.40 0.346 +4.75
11.457 -0.60 0.586 +4.51
11.558 -0.69 0.592 +4.34
11.581 -0.61 1.317 +7.00
11.525 -0.86 1.024 +6.59
11.396 -0.20 0.475 +1.86
11.390 +0.35 0.814 +4.66
11.436 -0.15 0.491 +1.27
11.477 -0.29 0.525 +1.48
11.444 -0.15 0.304 +0.52
11.437 -0.14 0.275 +0.34
11.439 -0.08 0.178 +0.11
11.455 -0.26 0.179 +0.30
11.439 -0.10 0.046 +0.02
11.444 -0.06 0.049 +0.04
11.450 -0.18 0.046 +0.01
11.443 -0.14 0.022 0.00
Relaxed:
C2; a 9.465, b 13.462, c 9.593, α 90.0, β 116.0, γ 90.0
Ta 2b 0.500 0.322 0.500
V 2b 0.500 0.658 0.500
Cu 4c 0.729 0.980 0.835
Cu 4c 0.226 0.182 0.341
Cu 4c 0.271 0.019 0.663
Cu 4c 0.772 0.816 0.168
Cu 4c 0.504 0.166 0.748
Cu 4c 0.498 0.505 0.252
Cu 4c 0.226 0.149 0.831
Cu 4c 0.235 0.846 0.338
Cu 4c 0.510 0.836 0.760
As 2b 0.500 0.990 0.500
As 2a 0.500 0.673 0.000
As 2a 0.500 0.339 0.000
P 2a 0.500 0.009 0.000
O 4c 0.362 0.920 0.523
O 4c 0.138 0.085 0.476
O 4c 0.632 0.073 0.993
O 4c 0.858 0.908 0.016
O 4c 0.428 0.943 0.851
O 4c 0.591 0.062 0.663
O 4c 0.649 0.246 0.470
O 4c 0.643 0.743 0.986
O 4c 0.411 0.601 0.837
O 4c 0.587 0.735 0.667
O 4c 0.414 0.265 0.838
O 4c 0.100 0.907 0.673
Ta has 4 O at 1.86–1.89 Å; V has 4 O at 1.73–1.78 Å; Cu has 2 to 4 O at 1.88–2.27 Å (uncounted ones from 2.30); As has 4 O at 1.70–1.72 Å; P has 4 O at 1.54–1.56 Å.
By those neighbours, no two Ta share an anion; no two V share an anion; the Cu polyhedra share corners and edges with one another and form sheets; no two As share an anion; no two P share an anion. All the bonds between cations and anions together form a three-dimensional network.

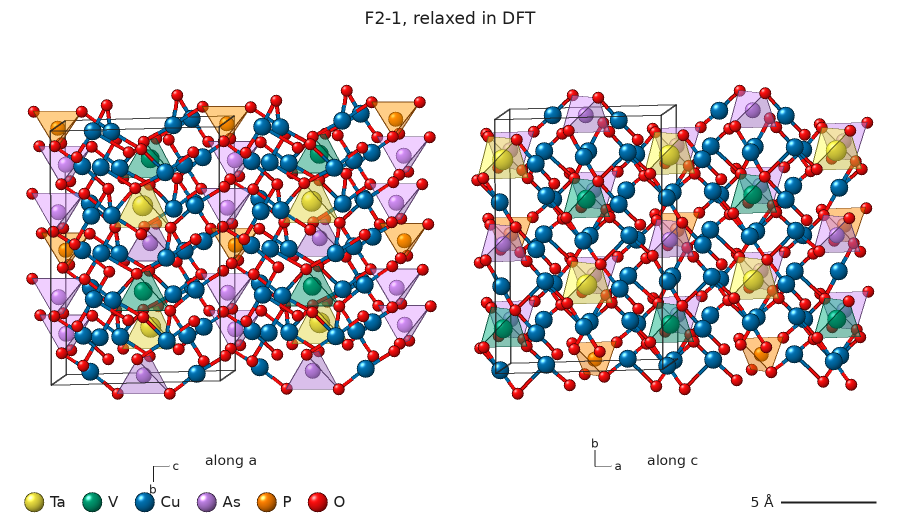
F2-1, relaxed in DFT, seen along a (left) and along c (right), with its conventional cell outlined. Polyhedra are drawn round Ta, V, As and P.

Volume 11.44 Å³/atom. Energy +3.8 meV/atom above DFT's lowest, where the learned potential had +0.3 above its own lowest of these.
On the final k-mesh, 3×3×3, the largest force is 0.023 eV/Å.
The gap is 0.66 eV, and direct.
The valence top lies at k = (0.000, 0.000, 0.000) in the calculated cell's axes, and is 78% Cu d and 19% O p. Its inverse masses along x, y and z are 0.33, 0.28 and 0.50 per electron mass.
The conduction bottom lies at k = (0.000, 0.000, 0.000) in the calculated cell's axes, and is 57% Cu d, 16% O p, 12% O s, 8% Cu s and 5% As s. Its inverse masses along x, y and z are 0.50, 0.56 and 1.08 per electron mass.
The relaxation and the bands in r²SCAN+rVV10 took 20208 s on 16 CPU cores (Intel(R) Xeon(R) Processor).
In our DFT code, on that code's own k-mesh, r²SCAN without rVV10 gives a gap of 0.69 eV and the hybrid with 13.7% exact exchange 1.72 eV. That share is 1/ε∞, with ε∞ = 7.33 from r²SCAN's linear response for S39, since this one's own ε∞ wasn't calculated. Adding the shift gives 1.69 eV.
The density of states per eV and atom, smeared by 0.1 eV, against the energy in eV from the valence top. An orbital's share counts only what lies in the atoms' spheres. Energies with no states are left out. Columns: total, O p, V d, Cu s, Cu d, As p, Ta d.
-8.0: 0.50 0.26 0.00 0.01 0.02 0.08 0.00
-7.8: 0.33 0.17 0.00 0.01 0.01 0.06 0.00
-7.6: 0.17 0.08 0.00 0.01 0.01 0.01 0.01
-7.4: 0.31 0.15 0.00 0.02 0.02 0.01 0.02
-7.2: 0.41 0.21 0.01 0.03 0.03 0.01 0.02
-7.0: 0.48 0.25 0.01 0.03 0.03 0.01 0.01
-6.8: 0.62 0.33 0.02 0.03 0.04 0.01 0.02
-6.6: 0.61 0.33 0.01 0.02 0.04 0.01 0.02
-6.4: 0.65 0.36 0.01 0.02 0.05 0.01 0.01
-6.2: 0.65 0.37 0.01 0.02 0.05 0.01 0.01
-6.0: 0.70 0.40 0.01 0.01 0.06 0.01 0.01
-5.8: 0.74 0.43 0.02 0.01 0.07 0.00 0.01
-5.6: 0.82 0.48 0.01 0.01 0.09 0.00 0.01
-5.4: 0.93 0.55 0.01 0.01 0.11 0.00 0.01
-5.2: 0.90 0.54 0.01 0.01 0.11 0.00 0.01
-5.0: 0.90 0.54 0.01 0.01 0.11 0.00 0.01
-4.8: 0.78 0.48 0.00 0.01 0.09 0.00 0.00
-4.6: 0.78 0.49 0.00 0.01 0.09 0.00 0.00
-4.4: 0.67 0.42 0.00 0.01 0.08 0.00 0.00
-4.2: 0.36 0.23 0.00 0.00 0.04 0.00 0.00
-4.0: 0.19 0.12 0.00 0.00 0.03 0.00 0.00
-3.8: 0.05 0.03 0.00 0.00 0.01 0.00 0.00
-3.2: 0.02 0.00 0.00 0.00 0.01 0.00 0.00
-3.0: 0.14 0.01 0.00 0.01 0.09 0.00 0.00
-2.8: 0.59 0.03 0.00 0.03 0.41 0.00 0.00
-2.6: 0.55 0.02 0.00 0.02 0.40 0.00 0.00
-2.4: 0.76 0.02 0.00 0.02 0.61 0.00 0.00
-2.2: 1.31 0.03 0.00 0.01 1.13 0.00 0.00
-2.0: 1.53 0.05 0.00 0.01 1.34 0.00 0.00
-1.8: 1.83 0.06 0.00 0.01 1.63 0.00 0.00
-1.6: 2.78 0.07 0.01 0.01 2.54 0.00 0.01
-1.4: 3.09 0.09 0.01 0.01 2.82 0.00 0.00
-1.2: 1.98 0.11 0.01 0.01 1.76 0.00 0.00
-1.0: 0.73 0.06 0.01 0.01 0.62 0.00 0.00
-0.8: 0.83 0.06 0.01 0.01 0.70 0.00 0.00
-0.6: 0.75 0.06 0.01 0.01 0.61 0.00 0.00
-0.4: 0.81 0.09 0.01 0.02 0.63 0.00 0.00
-0.2: 0.74 0.10 0.01 0.02 0.56 0.00 0.00
0.0: 0.30 0.05 0.00 0.01 0.22 0.00 0.00
0.2: 0.01 0.00 0.00 0.00 0.01 0.00 0.00
0.6: 0.01 0.00 0.00 0.00 0.00 0.00 0.00
0.8: 0.06 0.01 0.00 0.01 0.02 0.00 0.00
1.0: 0.16 0.02 0.05 0.01 0.03 0.00 0.00
1.2: 0.23 0.03 0.09 0.01 0.03 0.00 0.00
1.4: 0.20 0.03 0.08 0.01 0.03 0.00 0.00
1.6: 0.19 0.03 0.03 0.01 0.04 0.00 0.00
1.8: 0.15 0.03 0.01 0.01 0.03 0.00 0.00
2.0: 0.17 0.03 0.01 0.01 0.03 0.00 0.01
2.2: 0.23 0.04 0.03 0.02 0.04 0.00 0.01
2.4: 0.27 0.05 0.05 0.01 0.04 0.00 0.01
2.6: 0.31 0.06 0.06 0.02 0.04 0.00 0.02
2.8: 0.40 0.08 0.06 0.02 0.04 0.00 0.04
3.0: 0.53 0.11 0.07 0.03 0.05 0.00 0.10
3.2: 0.34 0.08 0.03 0.02 0.04 0.00 0.05
3.4: 0.25 0.05 0.01 0.02 0.03 0.00 0.01
3.6: 0.24 0.05 0.01 0.02 0.03 0.00 0.01
3.8: 0.22 0.05 0.01 0.02 0.02 0.00 0.01
4.0: 0.28 0.06 0.01 0.02 0.03 0.00 0.02
4.2: 0.21 0.04 0.00 0.02 0.02 0.00 0.01
4.4: 0.16 0.03 0.00 0.01 0.01 0.00 0.02
4.6: 0.18 0.04 0.00 0.01 0.01 0.01 0.02
4.8: 0.27 0.05 0.00 0.02 0.02 0.01 0.03
5.0: 0.26 0.04 0.00 0.03 0.01 0.02 0.02
5.2: 0.24 0.04 0.00 0.03 0.01 0.02 0.02
5.4: 0.28 0.04 0.00 0.04 0.01 0.02 0.01
5.6: 0.27 0.04 0.00 0.03 0.01 0.02 0.02
5.8: 0.25 0.04 0.00 0.03 0.01 0.02 0.02
6.0: 0.26 0.04 0.00 0.02 0.01 0.03 0.01
6.2: 0.28 0.05 0.00 0.03 0.01 0.03 0.01
6.4: 0.26 0.04 0.00 0.03 0.01 0.03 0.01
6.6: 0.26 0.04 0.00 0.02 0.01 0.03 0.01
6.8: 0.30 0.05 0.00 0.03 0.01 0.03 0.00
7.0: 0.27 0.05 0.00 0.03 0.01 0.02 0.00
7.2: 0.30 0.05 0.00 0.03 0.01 0.02 0.00
7.4: 0.38 0.06 0.00 0.04 0.02 0.03 0.00
7.6: 0.39 0.07 0.00 0.05 0.02 0.02 0.00
7.8: 0.37 0.06 0.00 0.06 0.02 0.02 0.00
8.0: 0.39 0.06 0.00 0.06 0.02 0.02 0.00
8.2: 0.39 0.07 0.00 0.06 0.02 0.02 0.00
8.4: 0.34 0.06 0.00 0.05 0.01 0.01 0.00

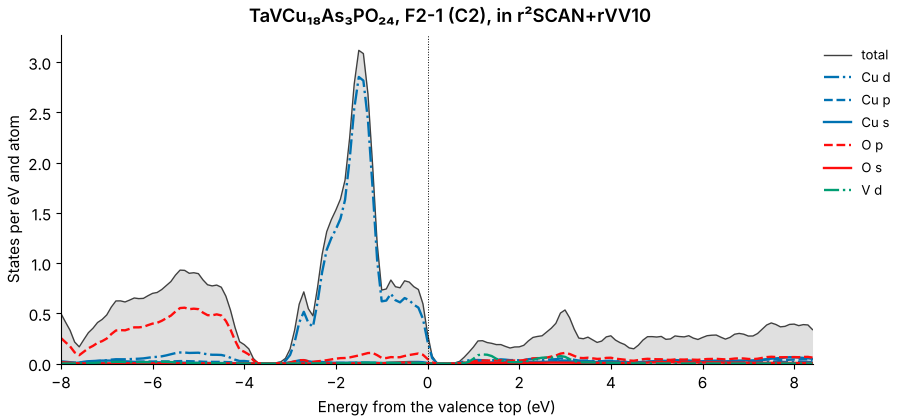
Density of states of F2-1, smeared by 0.1 eV. The gap on the k-mesh is 0.66 eV. The valence top has most weight on Cu d, and the conduction bottom on Cu d. No bands along a path were calculated for this cell of 48 atoms.

F2-12, an ordering of polymorph F2, has 48 atoms in the cell that was calculated.
Its relaxation, from the learned potential's structure, with the volume in Å³/atom, the pressure in GPa, the largest force in eV/Å and the energy in meV/atom above the last step's:
12.601 -0.87 0.755 +24.57
12.417 -0.43 0.759 +21.47
12.221 -0.30 0.672 +16.78
12.028 +0.02 0.574 +13.33
11.852 -0.05 0.453 +10.35
11.646 +0.09 0.233 +8.03
11.474 +0.58 0.184 +6.95
11.290 +0.92 0.405 +6.74
11.312 +0.19 0.512 +5.70
11.431 -0.37 0.585 +6.30
11.420 -0.37 0.480 +5.34
11.463 -0.37 0.774 +4.49
11.408 +0.26 0.757 +5.93
11.374 +0.02 0.544 +3.16
11.441 -0.23 1.072 +5.46
11.521 -0.40 0.458 +2.86
11.393 +0.06 0.915 +3.24
11.341 +0.42 0.719 +3.14
11.482 -0.52 0.138 +0.99
11.307 +0.66 0.822 +2.26
11.416 +0.13 0.356 +0.70
11.427 +0.03 0.254 +0.54
11.444 -0.13 0.357 +0.50
11.456 -0.17 0.133 +0.27
11.444 +0.06 0.072 +0.10
11.457 -0.20 0.085 +0.07
11.451 -0.04 0.044 +0.02
11.461 -0.28 0.032 +0.02
11.446 +0.20 0.026 -0.01
11.458 -0.21 0.031 0.00
Relaxed:
C2; a 9.501, b 13.436, c 9.616, α 90.0, β 116.3, γ 90.0
Ta 2b 0.500 0.657 0.500
V 2a 0.500 0.343 0.000
Cu 4c 0.733 0.981 0.845
Cu 4c 0.230 0.182 0.336
Cu 4c 0.274 0.016 0.664
Cu 4c 0.775 0.814 0.165
Cu 4c 0.495 0.165 0.747
Cu 4c 0.993 0.999 0.245
Cu 4c 0.232 0.152 0.833
Cu 4c 0.221 0.851 0.327
Cu 4c 0.510 0.840 0.767
As 2b 0.500 0.989 0.500
As 2a 0.500 0.673 0.000
As 2b 0.500 0.324 0.500
P 2a 0.500 0.009 0.000
O 4c 0.358 0.919 0.514
O 4c 0.148 0.079 0.473
O 4c 0.630 0.073 0.990
O 4c 0.863 0.915 0.029
O 4c 0.424 0.943 0.852
O 4c 0.585 0.061 0.666
O 4c 0.639 0.254 0.480
O 4c 0.642 0.742 0.984
O 4c 0.411 0.600 0.838
O 4c 0.589 0.742 0.675
O 4c 0.414 0.264 0.836
O 4c 0.593 0.397 0.662
Ta has 4 O at 1.87–1.89 Å; V has 4 O at 1.74–1.77 Å; Cu has 2 to 4 O at 1.88–2.30 Å (uncounted ones from 2.29); As has 4 O at 1.70–1.72 Å; P has 4 O at 1.54–1.56 Å.
By those neighbours, no two Ta share an anion; no two V share an anion; the Cu polyhedra share corners and edges with one another and form chains; no two As share an anion; no two P share an anion. All the bonds between cations and anions together form a three-dimensional network.

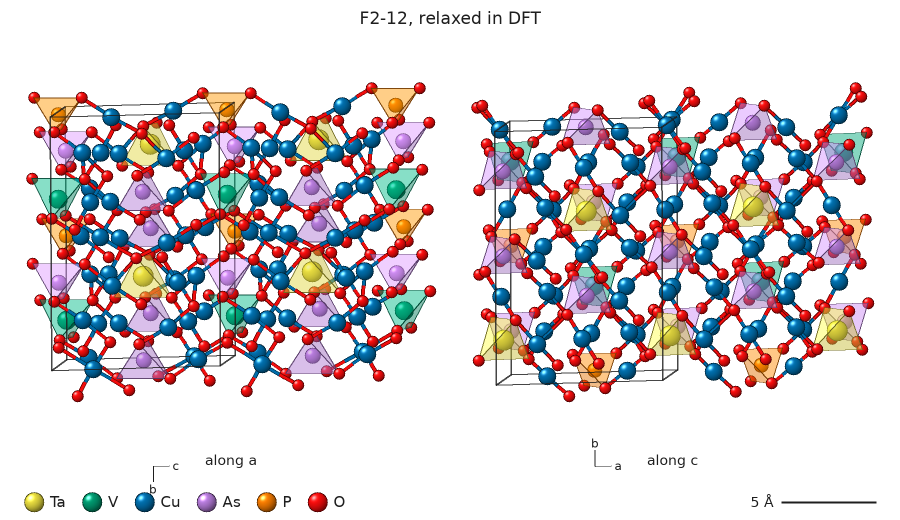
F2-12, relaxed in DFT, seen along a (left) and along c (right), with its conventional cell outlined. Polyhedra are drawn round Ta, V, As and P.

Volume 11.46 Å³/atom. Energy +1.6 meV/atom above DFT's lowest, where the learned potential had +1.5 above its own lowest of these.
On the final k-mesh, 3×3×3, the largest force is 0.032 eV/Å.
The gap is 0.66 eV, and direct.
The valence top lies at k = (0.000, 0.000, 0.000) in the calculated cell's axes, and is 77% Cu d and 19% O p. Its inverse masses along x, y and z are 0.37, 0.04 and 0.49 per electron mass.
The conduction bottom lies at k = (0.000, 0.000, 0.000) in the calculated cell's axes, and is 56% Cu d, 15% O p, 12% O s, 8% Cu s and 5% As s. Its inverse masses along x, y and z are 0.48, 0.53 and 1.19 per electron mass.
The relaxation and the bands in r²SCAN+rVV10 took 20286 s on 16 CPU cores (AMD EPYC).
In our DFT code, on that code's own k-mesh, r²SCAN without rVV10 gives a gap of 0.69 eV and the hybrid with 13.7% exact exchange 1.73 eV. That share is 1/ε∞, with ε∞ = 7.33 from r²SCAN's linear response for S39, since this one's own ε∞ wasn't calculated. Adding the shift gives 1.71 eV.
The density of states per eV and atom, smeared by 0.1 eV, against the energy in eV from the valence top. An orbital's share counts only what lies in the atoms' spheres. Energies with no states are left out. Columns: total, O p, V d, Cu s, Cu d, As p, Ta d.
-8.0: 0.47 0.24 0.00 0.01 0.02 0.09 0.00
-7.8: 0.28 0.15 0.00 0.01 0.01 0.05 0.00
-7.6: 0.09 0.05 0.00 0.01 0.01 0.01 0.00
-7.4: 0.34 0.17 0.01 0.03 0.02 0.01 0.02
-7.2: 0.43 0.22 0.01 0.03 0.03 0.01 0.01
-7.0: 0.57 0.30 0.02 0.03 0.04 0.01 0.02
-6.8: 0.63 0.34 0.01 0.03 0.05 0.01 0.02
-6.6: 0.58 0.31 0.01 0.02 0.04 0.01 0.01
-6.4: 0.65 0.36 0.01 0.02 0.05 0.01 0.01
-6.2: 0.66 0.37 0.02 0.01 0.05 0.01 0.01
-6.0: 0.70 0.40 0.01 0.01 0.06 0.01 0.02
-5.8: 0.72 0.41 0.01 0.01 0.07 0.00 0.01
-5.6: 0.81 0.47 0.01 0.01 0.09 0.00 0.01
-5.4: 0.98 0.58 0.01 0.01 0.12 0.00 0.01
-5.2: 0.91 0.55 0.01 0.01 0.11 0.00 0.01
-5.0: 0.83 0.50 0.01 0.01 0.10 0.00 0.00
-4.8: 0.78 0.48 0.00 0.01 0.10 0.00 0.00
-4.6: 0.88 0.55 0.00 0.01 0.10 0.00 0.00
-4.4: 0.63 0.41 0.00 0.01 0.06 0.00 0.00
-4.2: 0.35 0.22 0.00 0.00 0.04 0.00 0.00
-4.0: 0.17 0.11 0.00 0.00 0.02 0.00 0.00
-3.8: 0.01 0.00 0.00 0.00 0.00 0.00 0.00
-3.2: 0.02 0.00 0.00 0.00 0.01 0.00 0.00
-3.0: 0.14 0.01 0.00 0.01 0.09 0.00 0.00
-2.8: 0.60 0.03 0.00 0.03 0.42 0.00 0.00
-2.6: 0.60 0.03 0.00 0.02 0.45 0.00 0.00
-2.4: 0.74 0.02 0.00 0.02 0.60 0.00 0.00
-2.2: 1.35 0.03 0.00 0.01 1.16 0.00 0.00
-2.0: 1.55 0.05 0.00 0.01 1.36 0.00 0.00
-1.8: 1.81 0.05 0.01 0.01 1.62 0.00 0.00
-1.6: 3.11 0.08 0.01 0.01 2.84 0.00 0.00
-1.4: 3.06 0.10 0.01 0.01 2.78 0.00 0.00
-1.2: 1.75 0.11 0.01 0.01 1.53 0.00 0.00
-1.0: 0.74 0.06 0.00 0.01 0.63 0.00 0.00
-0.8: 0.79 0.06 0.01 0.01 0.66 0.00 0.00
-0.6: 0.72 0.06 0.01 0.01 0.57 0.00 0.00
-0.4: 0.82 0.09 0.01 0.02 0.63 0.00 0.00
-0.2: 0.71 0.10 0.01 0.02 0.53 0.00 0.00
0.0: 0.25 0.04 0.00 0.01 0.18 0.00 0.00
0.2: 0.01 0.00 0.00 0.00 0.01 0.00 0.00
0.6: 0.01 0.00 0.00 0.00 0.00 0.00 0.00
0.8: 0.06 0.01 0.01 0.00 0.02 0.00 0.00
1.0: 0.14 0.02 0.04 0.01 0.03 0.00 0.00
1.2: 0.26 0.04 0.11 0.01 0.04 0.00 0.00
1.4: 0.23 0.04 0.08 0.01 0.04 0.00 0.00
1.6: 0.17 0.03 0.03 0.01 0.04 0.00 0.00
1.8: 0.14 0.03 0.01 0.01 0.03 0.00 0.00
2.0: 0.22 0.04 0.02 0.02 0.04 0.00 0.00
2.2: 0.22 0.04 0.03 0.01 0.04 0.00 0.01
2.4: 0.24 0.05 0.04 0.01 0.04 0.00 0.01
2.6: 0.27 0.05 0.04 0.02 0.04 0.00 0.01
2.8: 0.44 0.08 0.10 0.02 0.05 0.00 0.05
3.0: 0.40 0.08 0.05 0.02 0.04 0.00 0.06
3.2: 0.37 0.08 0.02 0.02 0.04 0.00 0.06
3.4: 0.31 0.07 0.01 0.02 0.03 0.00 0.04
3.6: 0.21 0.04 0.01 0.02 0.02 0.00 0.02
3.8: 0.22 0.04 0.01 0.02 0.02 0.00 0.01
4.0: 0.26 0.06 0.01 0.02 0.03 0.00 0.02
4.2: 0.31 0.07 0.01 0.02 0.03 0.00 0.03
4.4: 0.20 0.04 0.00 0.01 0.01 0.00 0.02
4.6: 0.21 0.04 0.00 0.01 0.01 0.01 0.02
4.8: 0.24 0.04 0.00 0.02 0.01 0.01 0.02
5.0: 0.23 0.04 0.00 0.02 0.01 0.01 0.02
5.2: 0.24 0.04 0.00 0.03 0.01 0.02 0.01
5.4: 0.29 0.04 0.00 0.03 0.01 0.02 0.02
5.6: 0.26 0.04 0.00 0.03 0.01 0.02 0.02
5.8: 0.23 0.03 0.00 0.02 0.01 0.02 0.01
6.0: 0.22 0.03 0.00 0.02 0.01 0.02 0.01
6.2: 0.28 0.05 0.00 0.03 0.01 0.03 0.01
6.4: 0.29 0.05 0.00 0.03 0.01 0.03 0.01
6.6: 0.30 0.05 0.00 0.03 0.01 0.03 0.01
6.8: 0.31 0.06 0.00 0.03 0.01 0.03 0.01
7.0: 0.26 0.04 0.00 0.03 0.01 0.02 0.00
7.2: 0.35 0.06 0.00 0.04 0.02 0.02 0.00
7.4: 0.39 0.07 0.00 0.05 0.02 0.03 0.00
7.6: 0.40 0.07 0.00 0.05 0.02 0.02 0.00
7.8: 0.41 0.07 0.00 0.06 0.02 0.02 0.00
8.0: 0.39 0.06 0.00 0.06 0.02 0.02 0.00
8.2: 0.34 0.06 0.00 0.05 0.02 0.01 0.00

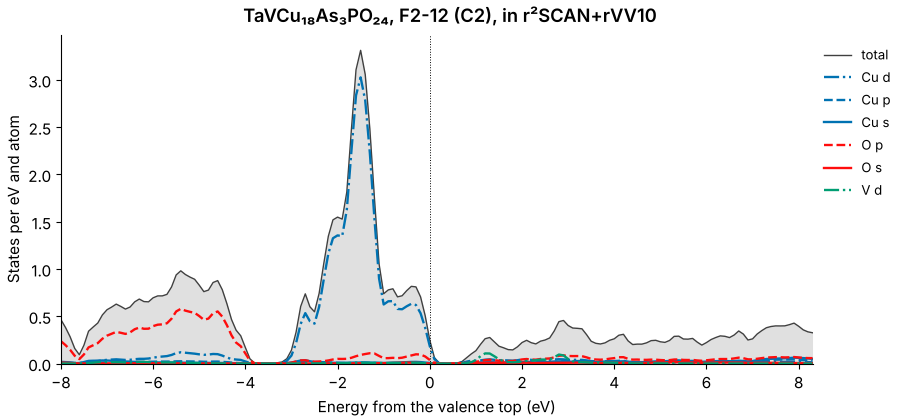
Density of states of F2-12, smeared by 0.1 eV. The gap on the k-mesh is 0.66 eV. The valence top has most weight on Cu d, and the conduction bottom on Cu d. No bands along a path were calculated for this cell of 48 atoms.

F2-17, an ordering of polymorph F2, has 48 atoms in the cell that was calculated.
Its relaxation, from the learned potential's structure, with the volume in Å³/atom, the pressure in GPa, the largest force in eV/Å and the energy in meV/atom above the last step's:
12.626 -0.88 0.751 +24.74
12.418 -0.42 0.764 +21.28
12.206 -0.19 0.664 +16.73
11.995 -0.11 0.515 +12.40
11.778 +0.04 0.405 +9.03
11.572 +0.46 0.337 +7.22
11.383 +0.98 0.482 +6.68
11.256 +1.35 0.875 +8.33
11.378 +0.31 1.098 +8.70
11.534 -0.75 0.424 +6.87
11.549 -1.19 0.505 +5.80
11.354 +0.25 0.615 +5.03
11.235 +1.72 0.536 +5.84
11.452 -0.18 0.356 +4.35
11.440 -0.23 0.383 +3.70
11.330 +0.29 0.733 +5.37
11.322 +0.57 0.925 +4.14
11.373 +0.60 1.521 +7.44
11.468 -0.10 0.672 +4.03
11.422 -0.15 0.978 +3.19
11.390 +0.08 0.807 +2.19
11.409 +0.31 0.464 +1.63
11.489 -0.20 0.808 +4.52
11.477 -0.36 0.924 +2.83
11.468 -0.21 0.799 +3.30
11.463 -0.17 0.464 +2.21
11.494 -0.38 0.707 +2.49
11.489 -0.44 0.509 +2.33
11.473 -0.28 0.394 +1.59
11.472 -0.30 0.616 +1.99
11.473 -0.25 0.395 +1.46
11.447 -0.14 0.147 +0.39
11.430 +0.15 0.092 +0.12
11.442 +0.03 0.059 +0.08
11.447 +0.02 0.045 +0.02
11.447 +0.03 0.030 0.00
Relaxed:
P1; a 8.216, b 8.217, c 9.599, α 104.7, β 104.7, γ 109.4
Ta 0.160 0.840 0.000
V 0.509 0.490 0.500
Cu 0.742 0.707 0.833
Cu 0.044 0.412 0.329
Cu 0.258 0.289 0.661
Cu 0.950 0.584 0.161
Cu 0.337 0.663 0.740
Cu 0.995 0.999 0.238
Cu 0.080 0.372 0.834
Cu 0.383 0.081 0.342
Cu 0.587 0.955 0.671
Cu 0.293 0.259 0.168
Cu 0.657 0.322 0.738
Cu 0.337 0.663 0.260
Cu 0.416 0.050 0.839
Cu 0.710 0.742 0.340
Cu 0.919 0.617 0.658
Cu 0.629 0.921 0.166
Cu 0.000 0.004 0.761
Cu 0.678 0.343 0.262
As 0.492 0.508 0.000
As 0.845 0.156 0.500
As 0.172 0.828 0.500
P 0.824 0.176 0.000
O 0.444 0.280 0.527
O 0.052 0.225 0.477
O 0.561 0.718 0.981
O 0.930 0.762 0.021
O 0.478 0.347 0.838
O 0.529 0.665 0.664
O 0.652 0.522 0.163
O 0.335 0.471 0.336
O 0.774 0.948 0.523
O 0.385 0.899 0.488
O 0.887 0.367 0.985
O 0.282 0.440 0.019
O 0.813 0.031 0.853
O 0.858 0.317 0.662
O 0.969 0.186 0.147
O 0.684 0.143 0.339
O 0.101 0.614 0.512
O 0.720 0.556 0.474
O 0.238 0.071 0.980
O 0.633 0.112 0.015
O 0.148 0.667 0.822
O 0.185 0.983 0.665
O 0.334 0.853 0.178
O 0.016 0.815 0.335
Ta has 4 O at 1.87–1.88 Å; V has 4 O at 1.74–1.77 Å; Cu has 2 to 4 O at 1.89–2.37 Å (uncounted ones from 2.29); As has 4 O at 1.70–1.72 Å; P has 4 O at 1.54–1.56 Å.
By those neighbours, no two Ta share an anion; no two V share an anion; the Cu polyhedra share corners and edges with one another and form sheets; no two As share an anion; no two P share an anion. All the bonds between cations and anions together form a three-dimensional network.

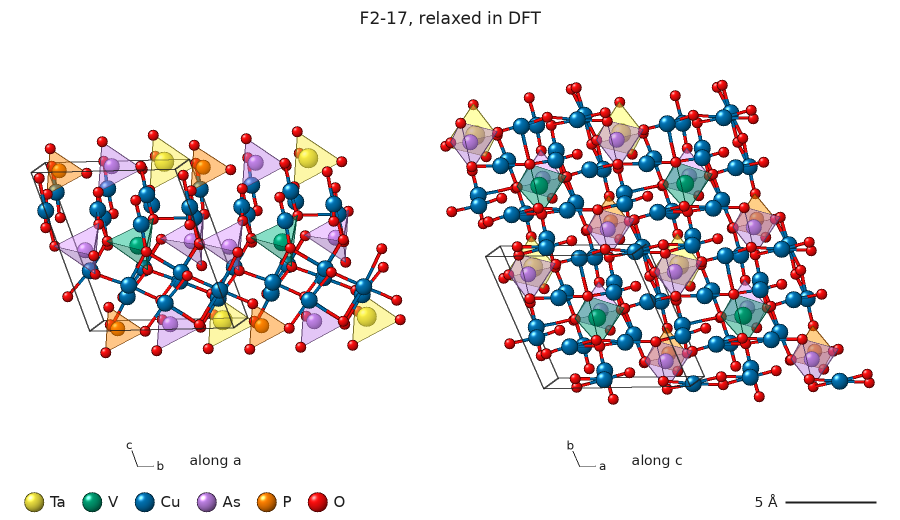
F2-17, relaxed in DFT, seen along a (left) and along c (right), with its conventional cell outlined. Polyhedra are drawn round Ta, V, As and P.

Volume 11.45 Å³/atom. Energy +3.6 meV/atom above DFT's lowest, where the learned potential had +2.2 above its own lowest of these.
On the final k-mesh, 3×3×3, the largest force is 0.029 eV/Å.
The gap is 0.62 eV, and direct.
The valence top lies at k = (0.000, 0.000, 0.000) in the calculated cell's axes, and is 78% Cu d and 18% O p. Its inverse masses along x, y and z are 0.32, 0.35 and 0.51 per electron mass.
The conduction bottom lies at k = (0.000, 0.000, 0.000) in the calculated cell's axes, and is 57% Cu d, 14% O p, 12% O s, 8% Cu s and 4% As s. Its inverse masses along x, y and z are 0.46, 0.50 and 1.32 per electron mass.
The relaxation and the bands in r²SCAN+rVV10 took 31853 s on 16 CPU cores (Intel(R) Xeon(R) Processor).
In our DFT code, on that code's own k-mesh, r²SCAN without rVV10 gives a gap of 0.65 eV and the hybrid with 13.7% exact exchange 1.68 eV. That share is 1/ε∞, with ε∞ = 7.33 from r²SCAN's linear response for S39, since this one's own ε∞ wasn't calculated. Adding the shift gives 1.66 eV.
The density of states per eV and atom, smeared by 0.1 eV, against the energy in eV from the valence top. An orbital's share counts only what lies in the atoms' spheres. Energies with no states are left out. Columns: total, O p, V d, Cu s, Cu d, As p, Ta d.
-8.0: 0.47 0.24 0.00 0.01 0.02 0.08 0.00
-7.8: 0.37 0.19 0.00 0.01 0.02 0.06 0.00
-7.6: 0.32 0.16 0.01 0.02 0.02 0.02 0.02
-7.4: 0.27 0.13 0.01 0.02 0.02 0.00 0.01
-7.2: 0.39 0.20 0.01 0.03 0.03 0.01 0.01
-7.0: 0.55 0.29 0.01 0.03 0.04 0.01 0.01
-6.8: 0.61 0.32 0.01 0.03 0.04 0.01 0.02
-6.6: 0.57 0.31 0.01 0.02 0.04 0.01 0.02
-6.4: 0.68 0.38 0.02 0.02 0.05 0.01 0.02
-6.2: 0.75 0.42 0.02 0.02 0.06 0.01 0.02
-6.0: 0.67 0.38 0.01 0.01 0.06 0.01 0.01
-5.8: 0.65 0.38 0.01 0.01 0.07 0.00 0.01
-5.6: 0.84 0.50 0.01 0.01 0.10 0.00 0.01
-5.4: 0.95 0.57 0.01 0.01 0.12 0.00 0.01
-5.2: 0.87 0.53 0.00 0.01 0.10 0.00 0.00
-5.0: 0.88 0.54 0.00 0.01 0.10 0.00 0.00
-4.8: 0.78 0.48 0.00 0.01 0.09 0.00 0.00
-4.6: 0.76 0.48 0.00 0.01 0.09 0.00 0.00
-4.4: 0.69 0.44 0.00 0.01 0.08 0.00 0.00
-4.2: 0.31 0.20 0.00 0.00 0.04 0.00 0.00
-4.0: 0.16 0.10 0.00 0.00 0.02 0.00 0.00
-3.8: 0.01 0.01 0.00 0.00 0.00 0.00 0.00
-3.2: 0.02 0.00 0.00 0.00 0.01 0.00 0.00
-3.0: 0.19 0.01 0.00 0.01 0.12 0.00 0.00
-2.8: 0.60 0.03 0.00 0.03 0.43 0.00 0.00
-2.6: 0.51 0.02 0.00 0.02 0.39 0.00 0.00
-2.4: 0.84 0.02 0.00 0.02 0.68 0.00 0.00
-2.2: 1.40 0.04 0.00 0.01 1.20 0.00 0.00
-2.0: 1.60 0.05 0.00 0.01 1.41 0.00 0.00
-1.8: 2.06 0.06 0.01 0.01 1.85 0.00 0.00
-1.6: 2.66 0.07 0.01 0.01 2.42 0.00 0.00
-1.4: 2.94 0.10 0.01 0.01 2.67 0.01 0.00
-1.2: 1.85 0.10 0.01 0.01 1.63 0.00 0.00
-1.0: 0.75 0.06 0.01 0.01 0.64 0.00 0.00
-0.8: 0.84 0.07 0.01 0.01 0.69 0.00 0.00
-0.6: 0.71 0.06 0.01 0.01 0.57 0.00 0.00
-0.4: 0.80 0.09 0.01 0.02 0.62 0.00 0.00
-0.2: 0.71 0.09 0.00 0.02 0.54 0.00 0.00
0.0: 0.25 0.04 0.00 0.01 0.19 0.00 0.00
0.2: 0.01 0.00 0.00 0.00 0.00 0.00 0.00
0.6: 0.01 0.00 0.00 0.00 0.00 0.00 0.00
0.8: 0.11 0.01 0.03 0.01 0.03 0.00 0.00
1.0: 0.22 0.03 0.08 0.01 0.04 0.00 0.00
1.2: 0.21 0.03 0.09 0.01 0.03 0.00 0.00
1.4: 0.16 0.03 0.04 0.01 0.03 0.00 0.00
1.6: 0.17 0.03 0.02 0.01 0.04 0.00 0.00
1.8: 0.13 0.02 0.01 0.01 0.03 0.00 0.00
2.0: 0.21 0.04 0.02 0.01 0.04 0.00 0.01
2.2: 0.24 0.05 0.04 0.01 0.04 0.00 0.01
2.4: 0.27 0.06 0.05 0.01 0.04 0.00 0.01
2.6: 0.37 0.07 0.08 0.02 0.04 0.00 0.03
2.8: 0.39 0.08 0.06 0.02 0.04 0.00 0.06
3.0: 0.41 0.08 0.03 0.03 0.04 0.00 0.09
3.2: 0.32 0.07 0.02 0.02 0.04 0.00 0.04
3.4: 0.29 0.06 0.01 0.02 0.03 0.00 0.02
3.6: 0.24 0.05 0.01 0.02 0.03 0.00 0.02
3.8: 0.27 0.06 0.01 0.02 0.03 0.00 0.02
4.0: 0.29 0.07 0.01 0.02 0.03 0.00 0.02
4.2: 0.27 0.06 0.00 0.02 0.03 0.00 0.02
4.4: 0.18 0.03 0.00 0.01 0.02 0.00 0.02
4.6: 0.10 0.02 0.00 0.01 0.01 0.00 0.01
4.8: 0.20 0.03 0.00 0.01 0.01 0.01 0.02
5.0: 0.25 0.04 0.00 0.02 0.01 0.02 0.02
5.2: 0.28 0.04 0.00 0.03 0.02 0.02 0.02
5.4: 0.33 0.05 0.00 0.04 0.02 0.03 0.02
5.6: 0.29 0.04 0.00 0.03 0.01 0.02 0.02
5.8: 0.23 0.04 0.00 0.02 0.01 0.02 0.01
6.0: 0.21 0.03 0.00 0.02 0.01 0.02 0.01
6.2: 0.26 0.04 0.00 0.02 0.01 0.03 0.01
6.4: 0.27 0.05 0.00 0.03 0.01 0.03 0.01
6.6: 0.33 0.06 0.00 0.03 0.01 0.04 0.01
6.8: 0.30 0.05 0.00 0.03 0.01 0.03 0.01
7.0: 0.28 0.05 0.00 0.03 0.01 0.02 0.00
7.2: 0.33 0.06 0.00 0.04 0.01 0.02 0.00
7.4: 0.39 0.07 0.00 0.05 0.02 0.02 0.01
7.6: 0.32 0.05 0.00 0.04 0.01 0.02 0.00
7.8: 0.33 0.05 0.00 0.04 0.01 0.02 0.00
8.0: 0.40 0.06 0.00 0.06 0.02 0.02 0.00
8.2: 0.36 0.06 0.00 0.05 0.02 0.02 0.00

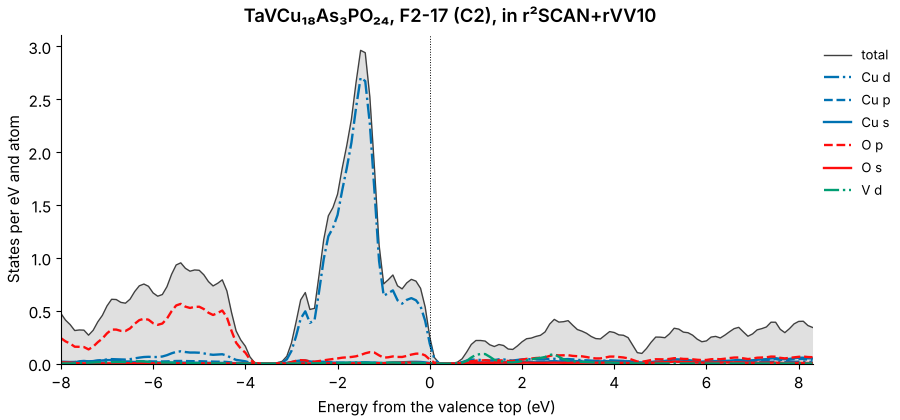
Density of states of F2-17, smeared by 0.1 eV. The gap on the k-mesh is 0.62 eV. The valence top has most weight on Cu d, and the conduction bottom on Cu d. No bands along a path were calculated for this cell of 48 atoms.
